# Bound pairs of defects: CoSn4S2N2O12, polymorph S6

The nominal charges in CoSn4S2N2O12 are Co +2, Sn +4, S +6, N -3 and O -2.

Defects of opposite charge attract, and two antisites that undo each other can sit side by side. So the cheapest neutral exchanges or pairs of vacancies were put in one cell and relaxed, the first on its chosen site and the second on the nearest site of its kind. A vacancy near its own interstitial wasn't tried. Such a pair may heal, but where it doesn't it can be much cheaper than the two apart. Such a cell is neutral, but its dipole still meets its images. That is taken away as for two point charges, of the size that the two have when apart, in the static permittivity, and half of it joins the error bar, taken at their nominal charges if those are larger.

The supercell of 84 atoms, the settings of VASP's r²SCAN+rVV10+U, the formation energy and the crystal's chemical potentials are those of the native point defects. There the perfect cell's energy was −966.8174 eV, and the band edges gave E_v = 3.289 eV and a gap of 1.21 eV.

## The Co vacancy with the O vacancy

The two sites are 1.90 Å apart in the perfect crystal. VASP printed this energy after each step of the relaxation, in eV, and then these last iterations.

```
   1 F= -.94297551E+03 E0= -.94297551E+03  d E =-.308604E-31  mag=    -3.0003
   1 F= -.94255793E+03 E0= -.94255793E+03  d E =-.942558E+03  mag=     0.9999
   2 F= -.94229117E+03 E0= -.94229117E+03  d E =-.942291E+03  mag=     0.9995
   3 F= -.94274068E+03 E0= -.94274068E+03  d E =-.942741E+03  mag=     1.0005
   4 F= -.94307925E+03 E0= -.94307925E+03  d E =-.943079E+03  mag=     1.0010
   5 F= -.94329414E+03 E0= -.94329414E+03  d E =-.943294E+03  mag=     0.9998
   6 F= -.94342433E+03 E0= -.94342433E+03  d E =-.943424E+03  mag=     1.0001
   7 F= -.94357288E+03 E0= -.94357288E+03  d E =-.943573E+03  mag=     0.9999
   8 F= -.94366919E+03 E0= -.94366919E+03  d E =-.943669E+03  mag=     0.9999
   9 F= -.94376145E+03 E0= -.94376145E+03  d E =-.943761E+03  mag=     1.0000
  10 F= -.94381045E+03 E0= -.94381045E+03  d E =-.943810E+03  mag=     1.0000
  11 F= -.94386480E+03 E0= -.94386480E+03  d E =-.943865E+03  mag=     1.0000
  12 F= -.94392903E+03 E0= -.94392903E+03  d E =-.943929E+03  mag=     1.0001
  13 F= -.94395303E+03 E0= -.94395303E+03  d E =-.943953E+03  mag=     1.0000
  14 F= -.94400096E+03 E0= -.94400096E+03  d E =-.944001E+03  mag=     1.0000
  15 F= -.94409690E+03 E0= -.94409690E+03  d E =-.944097E+03  mag=     1.0000
  16 F= -.94412983E+03 E0= -.94412983E+03  d E =-.944130E+03  mag=     1.0000
  17 F= -.94416528E+03 E0= -.94416528E+03  d E =-.944165E+03  mag=     1.0000
  18 F= -.94420653E+03 E0= -.94420653E+03  d E =-.944207E+03  mag=     1.0000
  19 F= -.94423207E+03 E0= -.94423207E+03  d E =-.944232E+03  mag=     1.0000
  20 F= -.94425031E+03 E0= -.94425031E+03  d E =-.944250E+03  mag=     1.0000
  21 F= -.94426457E+03 E0= -.94426457E+03  d E =-.944265E+03  mag=     1.0000
  22 F= -.94427198E+03 E0= -.94427198E+03  d E =-.944272E+03  mag=     1.0000
  23 F= -.94427679E+03 E0= -.94427679E+03  d E =-.944277E+03  mag=     1.0000
  24 F= -.94428000E+03 E0= -.94428000E+03  d E =-.944280E+03  mag=     1.0000
  25 F= -.94428415E+03 E0= -.94428415E+03  d E =-.944284E+03  mag=     1.0000
  26 F= -.94428758E+03 E0= -.94428758E+03  d E =-.944288E+03  mag=     1.0000
  27 F= -.94429418E+03 E0= -.94429418E+03  d E =-.944294E+03  mag=     1.0000
  28 F= -.94430674E+03 E0= -.94430674E+03  d E =-.944307E+03  mag=     1.0000
  29 F= -.94434781E+03 E0= -.94434781E+03  d E =-.944348E+03  mag=     1.0000
  30 F= -.94437852E+03 E0= -.94437852E+03  d E =-.944379E+03  mag=     1.0000
  31 F= -.94442647E+03 E0= -.94442647E+03  d E =-.944426E+03  mag=     1.0000
  32 F= -.94444966E+03 E0= -.94444966E+03  d E =-.944450E+03  mag=     1.0000
  33 F= -.94455226E+03 E0= -.94455226E+03  d E =-.944552E+03  mag=     1.0000
  34 F= -.94461083E+03 E0= -.94461083E+03  d E =-.944611E+03  mag=     1.0000
  35 F= -.94474507E+03 E0= -.94474507E+03  d E =-.944745E+03  mag=     1.0000
  36 F= -.94472348E+03 E0= -.94472348E+03  d E =-.944723E+03  mag=     1.0000
  37 F= -.94485303E+03 E0= -.94485303E+03  d E =-.944853E+03  mag=     1.0000
  38 F= -.94488885E+03 E0= -.94488885E+03  d E =-.944889E+03  mag=     1.0000
  39 F= -.94477615E+03 E0= -.94477615E+03  d E =-.944776E+03  mag=     1.0000
  40 F= -.94491840E+03 E0= -.94491840E+03  d E =-.944918E+03  mag=     1.0000
  41 F= -.94500845E+03 E0= -.94500845E+03  d E =-.945008E+03  mag=     1.0000
  42 F= -.94520243E+03 E0= -.94520243E+03  d E =-.945202E+03  mag=     1.0000
  43 F= -.94532692E+03 E0= -.94532692E+03  d E =-.945327E+03  mag=     1.0000
  44 F= -.94551537E+03 E0= -.94551537E+03  d E =-.945515E+03  mag=     1.0000
  45 F= -.94550576E+03 E0= -.94550576E+03  d E =-.945506E+03  mag=     1.0000
  46 F= -.94559613E+03 E0= -.94559613E+03  d E =-.945596E+03  mag=     1.0000
  47 F= -.94577374E+03 E0= -.94577374E+03  d E =-.945774E+03  mag=     1.0000
  48 F= -.94597555E+03 E0= -.94597555E+03  d E =-.945976E+03  mag=     1.0000
  49 F= -.94603040E+03 E0= -.94603040E+03  d E =-.946030E+03  mag=     1.0000
  50 F= -.94608174E+03 E0= -.94608174E+03  d E =-.946082E+03  mag=     1.0000
  51 F= -.94610090E+03 E0= -.94610090E+03  d E =-.946101E+03  mag=     1.0000
  52 F= -.94612373E+03 E0= -.94612373E+03  d E =-.946124E+03  mag=     1.0000
  53 F= -.94613121E+03 E0= -.94613121E+03  d E =-.946131E+03  mag=     1.0000
  54 F= -.94613901E+03 E0= -.94613901E+03  d E =-.946139E+03  mag=     1.0000
  55 F= -.94614090E+03 E0= -.94614090E+03  d E =-.946141E+03  mag=     1.0000
  56 F= -.94614441E+03 E0= -.94614441E+03  d E =-.946144E+03  mag=     1.0000
  57 F= -.94614773E+03 E0= -.94614773E+03  d E =-.946148E+03  mag=     1.0000
   1 F= -.94615044E+03 E0= -.94615044E+03  d E =-.397970E-27  mag=     1.0000
   1 F= -.94674182E+03 E0= -.94674182E+03  d E =-.130358E-19  mag=    -3.0011
   1 F= -.94680824E+03 E0= -.94680824E+03  d E =-.946808E+03  mag=    -3.0000
   2 F= -.94682610E+03 E0= -.94682610E+03  d E =-.946826E+03  mag=    -3.0000
   3 F= -.94682921E+03 E0= -.94682921E+03  d E =-.946829E+03  mag=    -2.9999
   4 F= -.94683891E+03 E0= -.94683891E+03  d E =-.946839E+03  mag=    -3.0000
   5 F= -.94684782E+03 E0= -.94684782E+03  d E =-.946848E+03  mag=    -3.0000
   6 F= -.94685191E+03 E0= -.94685191E+03  d E =-.946852E+03  mag=    -3.0000
   7 F= -.94685467E+03 E0= -.94685467E+03  d E =-.946855E+03  mag=    -3.0001
   8 F= -.94685713E+03 E0= -.94685713E+03  d E =-.946857E+03  mag=    -3.0000
   9 F= -.94685893E+03 E0= -.94685893E+03  d E =-.946859E+03  mag=    -3.0000
  10 F= -.94686036E+03 E0= -.94686036E+03  d E =-.946860E+03  mag=    -3.0000
  11 F= -.94686187E+03 E0= -.94686187E+03  d E =-.946862E+03  mag=    -3.0001
  12 F= -.94686299E+03 E0= -.94686299E+03  d E =-.946863E+03  mag=    -3.0000
  13 F= -.94684501E+03 E0= -.94684501E+03  d E =-.946845E+03  mag=    -3.0001
  14 F= -.94686552E+03 E0= -.94686552E+03  d E =-.946866E+03  mag=    -3.0000
  15 F= -.94686661E+03 E0= -.94686661E+03  d E =-.946867E+03  mag=    -3.0000
  16 F= -.94686696E+03 E0= -.94686696E+03  d E =-.946867E+03  mag=    -3.0000
  17 F= -.94686829E+03 E0= -.94686829E+03  d E =-.946868E+03  mag=    -3.0000
  18 F= -.94686522E+03 E0= -.94686522E+03  d E =-.946865E+03  mag=    -3.0000
  19 F= -.94687142E+03 E0= -.94687142E+03  d E =-.946871E+03  mag=    -3.0000
   1 F= -.94687114E+03 E0= -.94687114E+03  d E =-.187528E-34  mag=    -3.0000

       N       E                     dE             d eps       ncg     rms          rms(c)
...
DAV:   6    -0.946875342243E+03    0.67588E-02   -0.36404E-01  1584   0.110E+00    0.109E+00
DAV:   7    -0.946875439387E+03   -0.97144E-04   -0.33826E-02  1800   0.502E-01    0.740E-01
DAV:   8    -0.946871007903E+03    0.44315E-02   -0.31006E-02  1656   0.852E-01    0.291E-01
DAV:   9    -0.946871633434E+03   -0.62553E-03   -0.98793E-03  1792   0.450E-01    0.132E-01
DAV:  10    -0.946871287841E+03    0.34559E-03   -0.36598E-03  1632   0.225E-01    0.109E-01
DAV:  11    -0.946871142458E+03    0.14538E-03   -0.46274E-04  1008   0.204E-01
   1 F= -.94687114E+03 E0= -.94687114E+03  d E =-.187528E-34  mag=    -3.0000

  free  energy   TOTEN  =      -946.87114246 eV
  energy  without entropy=     -946.87114246  energy(sigma->0) =     -946.87114246
```

With the other k-point the same atoms gave this.

```
   1 F= -.94687599E+03 E0= -.94687599E+03  d E =-.419717E-25  mag=    -2.9997
```

Among the native defects, the two relaxed states gave these values.

| State | E_defect − E_perfect (eV) | Far atoms' constant (V) | E_corr (eV) | E_f against the pure elements, at E_F = 0 (eV) |
|---|---|---|---|---|
| Co vacancy at 0 | 12.966 | 0.000 | 0.000 | 1.71 |
| O vacancy at 0 | 7.791 | 0.000 | 0.000 | 2.12 |

The pair's cell lies −946.8711 − (−966.8174) = 19.946 eV from the perfect one, and its largest force ended at 0.092 eV/Å. The last 21 of those steps, a run of their own, and the second sampling of k took 63 min of wall time on 16 CPU cores. Far apart the two are cheapest at charges 0 and 0, where they cost (12.966) + (0.000) + (7.791) + (0.000) = 20.758 eV, counting each one's difference and its correction. Their binding energy is 20.758 − (19.946) = 0.81 ± 0.11 eV, where a positive value means that they attract. The error bar covers the k-points, the corrections and the three relaxations, and leaves out strain between images and the functional. With the removed atoms returned to their reservoirs, the pair costs −1.50 eV when O-rich and −0.56 eV when O-poor.

## The Co-on-Sn antisite with the Sn-on-Co antisite

The two sites are 3.51 Å apart in the perfect crystal. VASP printed this energy after each step of the relaxation, in eV, and then these last iterations.

```
   1 F= -.96295952E+03 E0= -.96295952E+03  d E =-.419875E-34  mag=     0.0000
   1 F= -.96448119E+03 E0= -.96448119E+03  d E =-.964481E+03  mag=    -0.0000
   2 F= -.96482424E+03 E0= -.96482424E+03  d E =-.964824E+03  mag=     0.0000
   3 F= -.96496053E+03 E0= -.96496053E+03  d E =-.964961E+03  mag=     0.0000
   4 F= -.96502408E+03 E0= -.96502408E+03  d E =-.965024E+03  mag=    -0.0000
   5 F= -.96506198E+03 E0= -.96506198E+03  d E =-.965062E+03  mag=    -0.0000
   6 F= -.96508744E+03 E0= -.96508744E+03  d E =-.965087E+03  mag=    -0.0000
   7 F= -.96510728E+03 E0= -.96510728E+03  d E =-.965107E+03  mag=     0.0000
   8 F= -.96512438E+03 E0= -.96512438E+03  d E =-.965124E+03  mag=     0.0000
   9 F= -.96514158E+03 E0= -.96514158E+03  d E =-.965142E+03  mag=     0.0000
  10 F= -.96514372E+03 E0= -.96514372E+03  d E =-.965144E+03  mag=     0.0000
  11 F= -.96514761E+03 E0= -.96514761E+03  d E =-.965148E+03  mag=     0.0000
  12 F= -.96515530E+03 E0= -.96515530E+03  d E =-.965155E+03  mag=     0.0000
  13 F= -.96515838E+03 E0= -.96515838E+03  d E =-.965158E+03  mag=     0.0000
  14 F= -.96516076E+03 E0= -.96516076E+03  d E =-.965161E+03  mag=     0.0000
  15 F= -.96470140E+03 E0= -.96470140E+03  d E =-.964701E+03  mag=     0.0000
  16 F= -.96513710E+03 E0= -.96513710E+03  d E =-.965137E+03  mag=    -0.0000
  17 F= -.96516821E+03 E0= -.96516821E+03  d E =-.965168E+03  mag=    -0.0000
  18 F= -.96516870E+03 E0= -.96516870E+03  d E =-.965169E+03  mag=    -0.0000
  19 F= -.96517381E+03 E0= -.96517381E+03  d E =-.965174E+03  mag=    -0.0000
  20 F= -.96517612E+03 E0= -.96517612E+03  d E =-.965176E+03  mag=    -0.0000
   1 F= -.96517896E+03 E0= -.96517896E+03  d E =-.102007E-15  mag=    -0.0000

       N       E                     dE             d eps       ncg     rms          rms(c)
DAV:   1    -0.965178945510E+03   -0.96518E+03   -0.14257E-04   676   0.437E-02    0.266E-02
DAV:   2    -0.965178952551E+03   -0.70416E-05   -0.51921E-05   676   0.228E-02    0.213E-02
DAV:   3    -0.965178956613E+03   -0.40614E-05   -0.21554E-05   676   0.129E-02
   1 F= -.96517896E+03 E0= -.96517896E+03  d E =-.102007E-15  mag=    -0.0000

  free  energy   TOTEN  =      -965.17895661 eV
  energy  without entropy=     -965.17895661  energy(sigma->0) =     -965.17895661
```

With the other k-point the same atoms gave this.

```
   1 F= -.96508149E+03 E0= -.96508149E+03  d E =-.700047E-30  mag=    -0.0000
```

Among the native defects, the two relaxed states gave these values.

| State | E_defect − E_perfect (eV) | Far atoms' constant (V) | E_corr (eV) | E_f against the pure elements, at E_F = 0 (eV) |
|---|---|---|---|---|
| Co-on-Sn antisite at 0 | 14.931 | 0.000 | 0.000 | 1.85 |
| Sn-on-Co antisite at 0 | −12.396 | 0.000 | 0.000 | 0.69 |

The pair's cell lies −965.1790 − (−966.8174) = 1.638 eV from the perfect one, and its largest force ended at 0.047 eV/Å. The relaxation and the second sampling of k took 91 min of wall time on 16 CPU cores. Far apart the two are cheapest at charges 0 and 0, where they cost (14.931) + (0.000) + (−12.396) + (0.000) = 2.536 eV, counting each one's difference and its correction. Their binding energy is 2.536 − (1.638) = 0.90 ± 0.12 eV, where a positive value means that they attract. The error bar covers the k-points, the corrections and the three relaxations, and leaves out strain between images and the functional. An exchange adds and removes nothing, so the pair costs 1.64 eV under any conditions.

At the undoped crystal's Fermi level at 600 K a lone defect can take another charge. In their lowest charges there, the two cost 1.84 eV when O-rich and 1.68 eV when O-poor, so against those the neutral pair is bound by 0.20 and 0.04 eV. A charged pair wasn't tried, and could bind more.

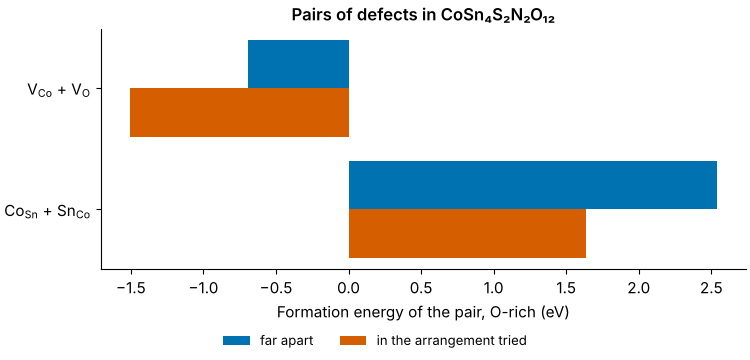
Each neutral pair's formation energy with its two defects far apart, and with the second on the nearest site of its kind to the first one's chosen site, which needn't be the closest pair in the crystal. The difference is their binding energy. A subscript is the site. The condition matters only to a pair of vacancies.

One arrangement of each pair was tried: the first defect on its chosen site, and the second on the nearest to that, which needn't be its own best. Another may bind more strongly.
